# Thermoelectric transport: Cd5Bi6PbO18F6, polymorph F1-3

The bands are VASP's, in r²SCAN, with a Hubbard U where the polymorph has one.

The nominal charges in Cd5Bi6PbO18F6 are Cd +2, Bi +5, Pb +2, O -2 and F -1.

## Thermoelectric transport in Cd5Bi6PbO18F6 (F1-3)

The values are those of state F1-3, which stands for the polymorph. The bands, and any rates of scattering, are those of the calculation of the carriers.

### From the bands alone

The Seebeck coefficient S is the mean entropy that a carrier takes with it, over its charge. It depends on how the time between collisions changes with energy, and not on its size, so with few carriers, all of one kind, the bands nearly settle it. Rigid bands are filled to each doping. Two simple models show how much it hangs on the scattering: one time for all carriers, and a rate in proportion to the density of states, as sound waves give. σ/τ is the conductivity for each second of that one time. A mean S is tr(σS)/tr σ, in which each direction counts by its conductivity, so off-diagonal terms can put it outside the three entries shown. The second model's rate can turn the sign of S, which is that model's doing and no prediction. Where heat excites about as many carriers as the doping gives, electrons and holes cancel in S, which then hangs on the gap and on the ratio of their times.

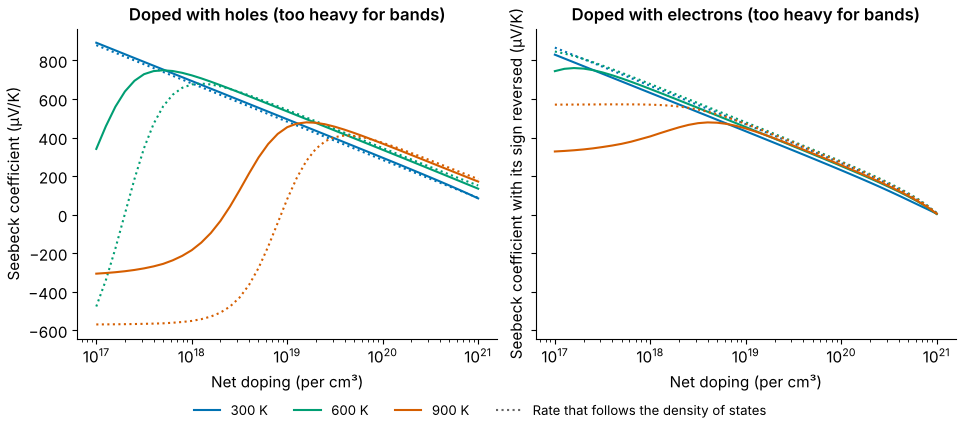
The Seebeck coefficient of Cd5Bi6PbO18F6 (F1-3) from its bands alone, for grains side by side. Solid lines give every carrier the same time between collisions, and dotted ones a rate of scattering in proportion to the density of states. Where the carriers are too heavy for bands, the values are only formal.

With holes, which are too heavy for band transport, so that these are formal values, BoltzTraP2's sums give the following, with S in μV/K:

| T (K) | Net doping per cm³ | Fermi level into the band (eV) | S xx | S yy | S zz | Mean S | Mean S in the second model | σ/τ (S/(m s)) |
| --- | --- | --- | --- | --- | --- | --- | --- | --- |
| 300 | 10¹⁷ | −0.231 | +880 | +899 | +902 | +891 | +879 | 2.27×10¹⁴ |
| 300 | 3×10¹⁷ | −0.203 | +786 | +804 | +807 | +797 | +784 | 6.81×10¹⁴ |
| 300 | 10¹⁸ | −0.172 | +682 | +701 | +703 | +693 | +680 | 2.27×10¹⁵ |
| 300 | 3×10¹⁸ | −0.144 | +587 | +606 | +608 | +598 | +586 | 6.81×10¹⁵ |
| 300 | 10¹⁹ | −0.112 | +483 | +502 | +505 | +494 | +482 | 2.26×10¹⁶ |
| 300 | 3×10¹⁹ | −0.084 | +389 | +407 | +410 | +400 | +387 | 6.75×10¹⁶ |
| 300 | 10²⁰ | −0.052 | +284 | +302 | +305 | +295 | +284 | 2.20×10¹⁷ |
| 300 | 3×10²⁰ | −0.020 | +187 | +205 | +208 | +198 | +190 | 6.18×10¹⁷ |
| 300 | 10²¹ | +0.021 | +78 | +89 | +96 | +84 | +87 | 1.61×10¹⁸ |
| 600 | 10¹⁷ | −0.492 | −238 | +902 | +824 | +341 | −476 | 2.16×10¹⁴ |
| 600 | 3×10¹⁷ | −0.443 | +490 | +831 | +830 | +721 | +309 | 4.20×10¹⁴ |
| 600 | 10¹⁸ | −0.381 | +704 | +732 | +742 | +722 | +675 | 1.30×10¹⁵ |
| 600 | 3×10¹⁸ | −0.325 | +645 | +638 | +649 | +638 | +640 | 3.87×10¹⁵ |
| 600 | 10¹⁹ | −0.262 | +545 | +534 | +545 | +535 | +543 | 1.29×10¹⁶ |
| 600 | 3×10¹⁹ | −0.205 | +451 | +439 | +451 | +440 | +449 | 3.84×10¹⁶ |
| 600 | 10²⁰ | −0.142 | +348 | +335 | +347 | +336 | +346 | 1.26×10¹⁷ |
| 600 | 3×10²⁰ | −0.082 | +254 | +238 | +251 | +241 | +252 | 3.60×10¹⁷ |
| 600 | 10²¹ | −0.007 | +155 | +129 | +146 | +135 | +151 | 1.01×10¹⁸ |
| 900 | 10¹⁷ | −0.560 | −500 | +660 | +444 | −306 | −569 | 6.88×10¹⁵ |
| 900 | 3×10¹⁷ | −0.555 | −491 | +660 | +467 | −280 | −566 | 6.68×10¹⁵ |
| 900 | 10¹⁸ | −0.539 | −452 | +656 | +530 | −184 | −551 | 6.13×10¹⁵ |
| 900 | 3×10¹⁸ | −0.499 | −265 | +630 | +607 | +106 | −443 | 5.91×10¹⁵ |
| 900 | 10¹⁹ | −0.420 | +277 | +554 | +589 | +454 | +81 | 1.05×10¹⁶ |
| 900 | 3×10¹⁹ | −0.337 | +451 | +463 | +506 | +459 | +399 | 2.83×10¹⁶ |
| 900 | 10²⁰ | −0.242 | +389 | +360 | +404 | +368 | +373 | 9.22×10¹⁶ |
| 900 | 3×10²⁰ | −0.153 | +300 | +264 | +312 | +275 | +286 | 2.67×10¹⁷ |
| 900 | 10²¹ | −0.047 | +201 | +158 | +216 | +172 | +185 | 7.94×10¹⁷ |

With four different tenths of the k-points left out of the fit, the mean S at 300 K and 10¹⁹ holes per cm³ is +494.3, +494.3, +494.6 and +494.5.

With electrons, which are too heavy for band transport, so that these are formal values, BoltzTraP2's sums give the following, with S in μV/K:

| T (K) | Net doping per cm³ | Fermi level into the band (eV) | S xx | S yy | S zz | Mean S | Mean S in the second model | σ/τ (S/(m s)) |
| --- | --- | --- | --- | --- | --- | --- | --- | --- |
| 300 | 10¹⁷ | −0.205 | −833 | −771 | −754 | −830 | −866 | 4.07×10¹⁴ |
| 300 | 3×10¹⁷ | −0.177 | −738 | −676 | −660 | −735 | −772 | 1.22×10¹⁵ |
| 300 | 10¹⁸ | −0.146 | −635 | −572 | −556 | −631 | −668 | 4.07×10¹⁵ |
| 300 | 3×10¹⁸ | −0.117 | −540 | −478 | −461 | −536 | −573 | 1.22×10¹⁶ |
| 300 | 10¹⁹ | −0.086 | −436 | −374 | −357 | −432 | −469 | 4.07×10¹⁶ |
| 300 | 3×10¹⁹ | −0.056 | −340 | −278 | −261 | −337 | −374 | 1.22×10¹⁷ |
| 300 | 10²⁰ | −0.021 | −233 | −171 | −152 | −230 | −267 | 4.04×10¹⁷ |
| 300 | 3×10²⁰ | +0.021 | −130 | −71 | −43 | −128 | −162 | 1.19×10¹⁸ |
| 300 | 10²¹ | +0.153 | −5 | −10 | +47 | −5 | −9 | 3.15×10¹⁸ |
| 600 | 10¹⁷ | −0.428 | −807 | +699 | −266 | −744 | −846 | 4.61×10¹⁴ |
| 600 | 3×10¹⁷ | −0.378 | −750 | −26 | −591 | −741 | −777 | 1.15×10¹⁵ |
| 600 | 10¹⁸ | −0.317 | −654 | −515 | −575 | −651 | −677 | 3.75×10¹⁵ |
| 600 | 3×10¹⁸ | −0.260 | −560 | −506 | −489 | −558 | −583 | 1.12×10¹⁶ |
| 600 | 10¹⁹ | −0.197 | −456 | −412 | −386 | −454 | −479 | 3.73×10¹⁶ |
| 600 | 3×10¹⁹ | −0.139 | −360 | −318 | −290 | −359 | −383 | 1.12×10¹⁷ |
| 600 | 10²⁰ | −0.071 | −254 | −213 | −182 | −252 | −276 | 3.69×10¹⁷ |
| 600 | 3×10²⁰ | +0.002 | −150 | −115 | −76 | −149 | −170 | 1.07×10¹⁸ |
| 600 | 10²¹ | +0.155 | −4 | −14 | +56 | −3 | −7 | 2.59×10¹⁸ |
| 900 | 10¹⁷ | −0.454 | −506 | +659 | +420 | −328 | −571 | 7.12×10¹⁵ |
| 900 | 3×10¹⁷ | −0.450 | −512 | +658 | +394 | −349 | −572 | 7.37×10¹⁵ |
| 900 | 10¹⁸ | −0.434 | −524 | +647 | +293 | −406 | −570 | 8.48×10¹⁵ |
| 900 | 3×10¹⁸ | −0.394 | −520 | +560 | +7 | −473 | −547 | 1.29×10¹⁶ |
| 900 | 10¹⁹ | −0.315 | −453 | +79 | −303 | −447 | −470 | 3.39×10¹⁶ |
| 900 | 3×10¹⁹ | −0.230 | −364 | −249 | −294 | −362 | −378 | 9.83×10¹⁶ |
| 900 | 10²⁰ | −0.131 | −258 | −226 | −198 | −257 | −271 | 3.21×10¹⁷ |
| 900 | 3×10²⁰ | −0.027 | −154 | −136 | −94 | −153 | −165 | 9.13×10¹⁷ |
| 900 | 10²¹ | +0.153 | −5 | −21 | +42 | −5 | −8 | 2.05×10¹⁸ |

With four different tenths of the k-points left out of the fit, the mean S at 300 K and 10¹⁹ electrons per cm³ is −432.3, −432.4, −432.3 and −432.3.

### Limits

The error bar on a Seebeck coefficient from the bands alone is its largest change when a tenth of the k-points is left out of the fit. That covers the sampling alone, and not the functional or the model. No Hubbard term is added. The moments were started opposed, as in the lowest of the calculated orders that fit this cell, and the cell ended with 0.0 μB. That state is kept at every temperature. Any open shell's filling is the one in which the run settled, and wasn't compared with others. No power factor is given. Moments that heat has disordered would scatter the carriers and change their bands, which this calculation leaves out. The holes are so heavy that they may hop, and the Seebeck coefficient of a band then doesn't apply. The electrons are so heavy that they may hop, and the Seebeck coefficient of a band then doesn't apply. The bands are taken as rigid, and as they are at 0 K. Whether the crystal can be doped so far, or survives these temperatures, isn't decided here.
